# The electronic structure of Mg5Sb4S2O9, state by state (part 2 of 2)

The nominal charges in Mg5Sb4S2O9 are Mg +2, Sb +3, S -2 and O -2. A search with a learned interatomic potential found its low states, of which a few were chosen to stand for the rest. The states were relaxed in DFT (VASP 6.6.1, r²SCAN+rVV10, PAW, a cutoff of 600 eV, no spin-orbit coupling and no U), keeping their symmetry. They were picked by the potential's energies, as the lowest states of the close polymorphs and of some unlike ones, with samples of the orderings, so some low states are left out. The relaxations used a coarser k-mesh than the final energies and bands. A structure is given by its space group, its conventional cell in Å and degrees, and one atom of each site, with its Wyckoff position and fractional coordinates. Wave vectors and meshes refer to the primitive cell that was calculated, which isn't always the one printed. An atom's neighbours are those within 1.2 times the distance of its nearest, with each distance scaled by the two atoms' covalent radii, and any within the sum of those radii.

F3-5, an ordering of polymorph F3, has 40 atoms in the cell that was calculated.
Its relaxation, from the learned potential's structure, with the volume in Å³/atom, the pressure in GPa, the largest force in eV/Å and the energy in meV/atom above the last step's:
16.364 +1.09 0.688 +1.54
16.676 +0.58 0.668 +2.15
16.374 +0.06 0.063 +0.07
16.350 +0.04 0.048 +0.04
16.364 +0.10 0.030 0.00
Relaxed:
P1; a 8.144, b 9.764, c 9.933, α 113.5, β 108.9, γ 97.3
Mg 0.412 0.187 0.677
Mg 0.304 0.865 0.408
Mg 0.139 0.330 0.792
Mg 0.016 0.964 0.502
Mg 0.224 0.514 0.152
Mg 0.901 0.691 0.179
Mg 0.831 0.379 0.909
Mg 0.614 0.844 0.241
Mg 0.543 0.426 0.023
Mg 0.732 0.067 0.661
Sb 0.164 0.725 0.952
Sb 0.158 0.131 0.931
Sb 0.531 0.010 0.860
Sb 0.062 0.038 0.246
Sb 0.671 0.308 0.488
Sb 0.639 0.683 0.432
Sb 0.022 0.535 0.378
Sb 0.509 0.596 0.820
S 0.959 0.260 0.509
S 0.789 0.913 0.874
S 0.482 0.067 0.252
S 0.296 0.464 0.406
O 0.220 0.056 0.454
O 0.123 0.816 0.154
O 0.314 0.350 0.035
O 0.377 0.397 0.793
O 0.086 0.519 0.931
O 0.615 0.237 0.918
O 0.485 0.977 0.637
O 0.192 0.102 0.733
O 0.958 0.213 0.846
O 0.716 0.560 0.955
O 0.653 0.256 0.659
O 0.766 0.903 0.492
O 0.866 0.902 0.252
O 0.086 0.760 0.420
O 0.977 0.493 0.153
O 0.427 0.715 0.004
O 0.685 0.615 0.234
O 0.421 0.720 0.300
Mg has 4 to 6 S/O at 1.94–2.65 Å; Sb has 3 S/O at 1.94–2.41 Å.
By those neighbours, the Mg polyhedra share corners and edges with one another and form sheets; the Sb polyhedra share corners with one another and form isolated groups. All the bonds between cations and anions together form sheets.

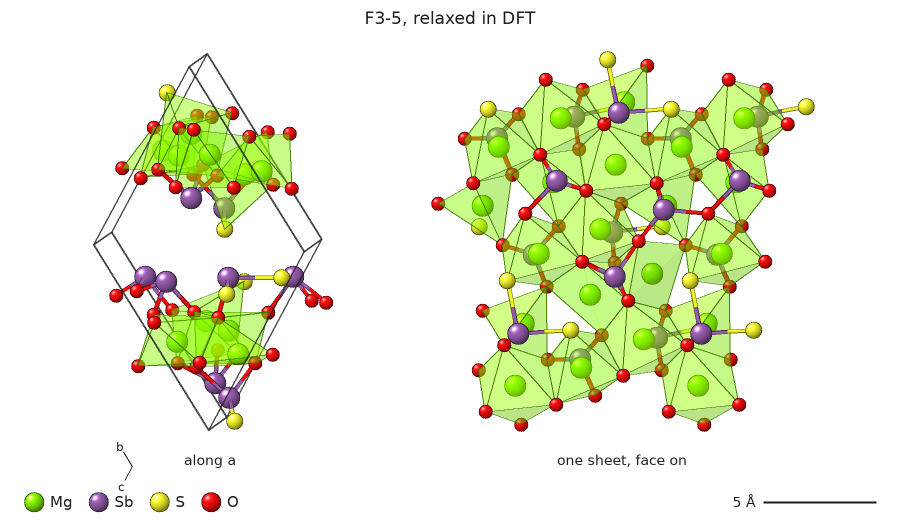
F3-5, relaxed in DFT, seen along a (left) and as one sheet, face on (right), with its conventional cell outlined. Polyhedra are drawn round Mg.

Volume 16.36 Å³/atom. Energy +18.0 meV/atom above DFT's lowest, where the learned potential had +17.0 above its own lowest of these.
On the final k-mesh, 3×3×3, the largest force is 0.048 eV/Å.
The gap is 2.34 eV, and the smallest direct one 2.38 eV.
The valence top lies at k = (0.000, -0.333, 0.333) in the calculated cell's axes, and is, by the weights at the k-mesh's own edge, 36% S p, 29% O p, 18% Sb s and 12% Sb p. Its inverse masses along x, y and z are 0.72, 0.20 and 0.67 per electron mass.
The conduction bottom lies at k = (-0.333, 0.000, 0.333) in the calculated cell's axes, and is, by the weights at the k-mesh's own edge, 40% Sb p, 31% O p, 8% Sb d, 6% S p and 5% Sb s. Its inverse masses along x, y and z are 0.16, 0.35 and 0.61 per electron mass.
The relaxation and the bands in r²SCAN+rVV10 took 6043 s on 16 CPU cores (Intel(R) Xeon(R) Processor).
In our DFT code, on that code's own k-mesh, r²SCAN without rVV10 gives a gap of 2.39 eV and the hybrid with 23.8% exact exchange 3.76 eV. That share is 1/ε∞, with ε∞ = 4.20 from r²SCAN's linear response for S1, since this one's own ε∞ wasn't calculated. Adding the shift gives 3.71 eV.
The density of states per eV and atom, smeared by 0.1 eV, against the energy in eV from the valence top. An orbital's share counts only what lies in the atoms' spheres. Energies with no states are left out. Columns: total, O p, S p, Sb s, Sb p.
-8.0: 0.21 0.04 0.00 0.07 0.00
-7.8: 0.20 0.03 0.00 0.07 0.00
-7.6: 0.04 0.01 0.00 0.01 0.00
-6.0: 0.08 0.04 0.00 0.00 0.01
-5.8: 0.29 0.14 0.00 0.00 0.03
-5.6: 0.43 0.20 0.00 0.00 0.05
-5.4: 0.55 0.26 0.00 0.01 0.05
-5.2: 0.59 0.29 0.00 0.00 0.05
-5.0: 0.53 0.26 0.00 0.00 0.05
-4.8: 0.63 0.30 0.01 0.01 0.06
-4.6: 0.61 0.29 0.01 0.01 0.06
-4.4: 0.57 0.27 0.01 0.01 0.05
-4.2: 0.52 0.25 0.01 0.01 0.05
-4.0: 0.63 0.31 0.01 0.01 0.05
-3.8: 0.63 0.32 0.01 0.01 0.05
-3.6: 0.70 0.38 0.01 0.01 0.05
-3.4: 0.65 0.36 0.01 0.01 0.04
-3.2: 0.59 0.33 0.01 0.01 0.03
-3.0: 0.66 0.39 0.01 0.01 0.03
-2.8: 0.80 0.49 0.01 0.01 0.03
-2.6: 0.86 0.54 0.01 0.01 0.02
-2.4: 0.78 0.49 0.01 0.01 0.02
-2.2: 0.93 0.57 0.02 0.01 0.03
-2.0: 0.85 0.52 0.02 0.01 0.03
-1.8: 0.66 0.38 0.02 0.01 0.03
-1.6: 0.36 0.15 0.03 0.01 0.02
-1.4: 0.33 0.11 0.03 0.01 0.02
-1.2: 0.30 0.08 0.04 0.01 0.02
-1.0: 0.29 0.06 0.05 0.01 0.01
-0.8: 0.38 0.06 0.07 0.01 0.02
-0.6: 0.51 0.08 0.09 0.02 0.03
-0.4: 0.40 0.06 0.07 0.02 0.02
-0.2: 0.31 0.05 0.05 0.02 0.02
0.0: 0.10 0.02 0.02 0.01 0.01
2.2: 0.02 0.00 0.00 0.00 0.00
2.4: 0.16 0.02 0.00 0.00 0.03
2.6: 0.16 0.02 0.00 0.00 0.03
2.8: 0.15 0.02 0.00 0.00 0.04
3.0: 0.24 0.03 0.00 0.01 0.05
3.2: 0.31 0.04 0.01 0.01 0.07
3.4: 0.27 0.03 0.01 0.01 0.07
3.6: 0.29 0.03 0.01 0.01 0.07
3.8: 0.28 0.03 0.01 0.00 0.07
4.0: 0.29 0.03 0.01 0.01 0.08
4.2: 0.35 0.04 0.01 0.01 0.09
4.4: 0.37 0.04 0.01 0.01 0.09
4.6: 0.32 0.04 0.01 0.01 0.08
4.8: 0.28 0.03 0.01 0.01 0.07
5.0: 0.22 0.02 0.01 0.01 0.06
5.2: 0.26 0.03 0.01 0.01 0.07
5.4: 0.23 0.02 0.01 0.01 0.06
5.6: 0.25 0.03 0.01 0.01 0.06
5.8: 0.27 0.03 0.01 0.01 0.06
6.0: 0.32 0.03 0.01 0.01 0.07
6.2: 0.23 0.02 0.01 0.01 0.05
6.4: 0.19 0.02 0.01 0.01 0.04
6.6: 0.18 0.02 0.00 0.01 0.03
6.8: 0.26 0.03 0.00 0.01 0.04
7.0: 0.28 0.03 0.00 0.01 0.05
7.2: 0.20 0.02 0.00 0.01 0.03
7.4: 0.24 0.02 0.00 0.01 0.03
7.6: 0.30 0.03 0.00 0.01 0.02
7.8: 0.41 0.04 0.01 0.01 0.03
8.0: 0.41 0.04 0.01 0.01 0.03
8.2: 0.36 0.03 0.00 0.01 0.03
8.4: 0.39 0.04 0.01 0.01 0.03
8.6: 0.44 0.04 0.01 0.01 0.04
8.8: 0.48 0.04 0.01 0.01 0.04
9.0: 0.39 0.04 0.01 0.01 0.03
9.2: 0.39 0.04 0.01 0.01 0.03
9.4: 0.39 0.04 0.01 0.01 0.03
9.6: 0.39 0.03 0.01 0.00 0.02
9.8: 0.33 0.03 0.00 0.00 0.02

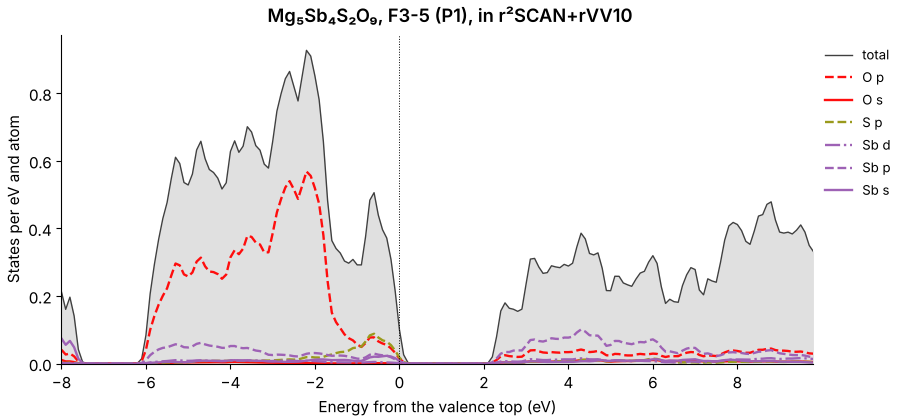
Density of states of F3-5, smeared by 0.1 eV. The gap on the k-mesh is 2.34 eV. The valence top has most weight on S p, and the conduction bottom on Sb p. No bands along a path were calculated for this cell of 40 atoms.

S1, an ordered state, has 40 atoms in the cell that was calculated.
Its relaxation, from the learned potential's structure, with the volume in Å³/atom, the pressure in GPa, the largest force in eV/Å and the energy in meV/atom above the last step's:
16.167 +1.02 0.703 +1.47
15.846 +1.71 0.702 +2.24
16.098 +0.15 0.041 +0.01
16.155 +0.01 0.025 0.00
Relaxed:
P-1; a 7.973, b 8.091, c 10.856, α 98.3, β 106.7, γ 100.0
Mg 1c 0.000 0.500 0.000
Mg 2i 0.787 0.486 0.708
Mg 2i 0.455 0.615 0.614
Mg 2i 0.221 0.460 0.804
Mg 2i 0.593 0.423 0.901
Mg 1g 0.000 0.500 0.500
Sb 2i 0.675 0.787 0.948
Sb 2i 0.346 0.186 0.584
Sb 2i 0.845 0.122 0.789
Sb 2i 0.102 0.772 0.734
S 2i 0.931 0.231 0.616
S 2i 0.530 0.972 0.676
O 2i 0.047 0.610 0.842
O 2i 0.878 0.640 0.596
O 2i 0.450 0.636 0.939
O 2i 0.225 0.606 0.658
O 2i 0.653 0.642 0.780
O 2i 0.788 0.339 0.851
O 2i 0.373 0.308 0.759
O 2i 0.189 0.369 0.964
O 2i 0.532 0.375 0.568
Mg has 5 or 6 S/O at 1.94–2.78 Å (uncounted ones from 2.42); Sb has 3 S/O at 1.94–2.59 Å.
By those neighbours, the Mg polyhedra share corners and edges with one another and form sheets; the Sb polyhedra share corners with one another and form isolated groups. All the bonds between cations and anions together form a three-dimensional network.

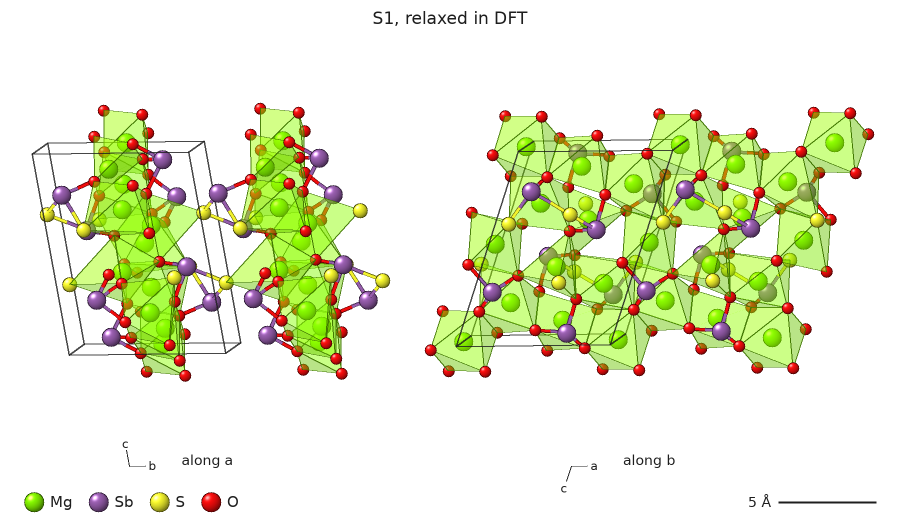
S1, relaxed in DFT, seen along a (left) and along b (right), with its conventional cell outlined. Polyhedra are drawn round Mg.

Volume 16.16 Å³/atom. Energy 0.0 meV/atom above DFT's lowest, where the learned potential had 0.0 above its own lowest of these.
On the final k-mesh, 3×3×3, the largest force is 0.024 eV/Å.
The gap is 2.75 eV, and the smallest direct one 2.79 eV.
The valence top lies at k = (-0.333, 0.333, 0.000) in the calculated cell's axes, and is, by the weights at the k-mesh's own edge, 35% O p, 25% S p, 18% Sb s and 17% Sb p. Its inverse masses along x, y and z are 0.57, 0.51 and 0.25 per electron mass.
The conduction bottom lies at k = (0.333, -0.333, 0.333) in the calculated cell's axes, and is, by the weights at the k-mesh's own edge, 50% Sb p, 26% O p, 8% Sb d and 6% O s. Its inverse masses along x, y and z are 0.85, 0.41 and 0.90 per electron mass.
The relaxation and the bands in r²SCAN+rVV10 took 4103 s on 16 CPU cores (AMD EPYC).
In our DFT code, on that code's own k-mesh, r²SCAN without rVV10 gives a gap of 2.79 eV and the hybrid with 23.8% exact exchange 4.18 eV. That share is 1/ε∞, with ε∞ = 4.20 from r²SCAN's linear response for this state. Adding the shift gives 4.14 eV.
The bands nearest the valence top, in eV from it:
Γ: -0.93 -0.89 -0.80 -0.56 -0.54 -0.42 -0.37 -0.30 3.00 3.12 3.25 3.29 3.55 3.78 3.96 3.97
X: -0.95 -0.92 -0.79 -0.70 -0.43 -0.42 -0.34 -0.25 2.92 2.99 3.20 3.36 3.42 3.92 4.00 4.13
Y: -1.10 -0.89 -0.85 -0.67 -0.63 -0.52 -0.29 -0.20 3.05 3.23 3.25 3.33 3.51 3.73 3.75 3.96
Z: -1.06 -0.96 -0.87 -0.63 -0.59 -0.49 -0.24 -0.19 2.86 3.03 3.33 3.34 3.62 3.77 3.77 4.08
R_2: -1.10 -0.86 -0.84 -0.66 -0.65 -0.45 -0.34 -0.01 2.69 3.08 3.36 3.46 3.84 3.86 3.91 4.00
T_2: -0.98 -0.98 -0.85 -0.69 -0.65 -0.47 -0.31 0.01 2.83 3.02 3.34 3.40 3.69 3.83 3.90 4.05
U_2: -1.03 -1.00 -0.77 -0.62 -0.59 -0.54 -0.30 -0.14 2.96 3.01 3.31 3.34 3.52 3.83 3.83 3.91
V_2: -1.01 -0.88 -0.87 -0.68 -0.64 -0.49 -0.28 -0.20 2.94 3.08 3.15 3.38 3.38 3.84 3.89 4.00
0.2 of the way from Γ to X: -0.94 -0.89 -0.79 -0.59 -0.52 -0.42 -0.35 -0.30 3.00 3.11 3.21 3.31 3.59 3.75 3.95 4.02
0.4 of the way from Γ to X: -0.98 -0.90 -0.79 -0.63 -0.50 -0.41 -0.33 -0.31 2.98 3.07 3.18 3.33 3.62 3.72 4.00 4.05
0.6 of the way from Γ to X: -0.98 -0.91 -0.78 -0.66 -0.47 -0.41 -0.33 -0.28 2.95 3.02 3.17 3.34 3.54 3.80 4.05 4.06
0.8 of the way from Γ to X: -0.96 -0.91 -0.79 -0.69 -0.45 -0.41 -0.34 -0.26 2.93 3.00 3.19 3.35 3.46 3.88 4.02 4.11
0.2 of the way from Y to Γ: -1.08 -0.90 -0.85 -0.66 -0.62 -0.52 -0.31 -0.20 3.04 3.23 3.24 3.35 3.51 3.71 3.78 3.96
0.4 of the way from Y to Γ: -1.01 -0.91 -0.85 -0.65 -0.60 -0.50 -0.34 -0.20 3.02 3.20 3.23 3.36 3.53 3.71 3.80 3.97
0.6 of the way from Y to Γ: -0.95 -0.91 -0.83 -0.61 -0.57 -0.48 -0.36 -0.23 3.01 3.16 3.23 3.35 3.54 3.73 3.84 3.98
0.8 of the way from Y to Γ: -0.92 -0.91 -0.81 -0.58 -0.55 -0.46 -0.37 -0.27 3.00 3.13 3.24 3.31 3.55 3.77 3.91 3.98
0.2 of the way from Γ to Z: -0.94 -0.91 -0.78 -0.61 -0.54 -0.45 -0.36 -0.25 3.00 3.14 3.25 3.29 3.55 3.75 3.83 3.99
0.4 of the way from Γ to Z: -0.98 -0.92 -0.75 -0.70 -0.55 -0.47 -0.34 -0.18 2.99 3.11 3.27 3.34 3.57 3.65 3.77 4.01
0.6 of the way from Γ to Z: -1.03 -0.93 -0.81 -0.68 -0.57 -0.48 -0.32 -0.16 2.96 3.04 3.33 3.39 3.50 3.67 3.75 4.10
0.8 of the way from Γ to Z: -1.06 -0.95 -0.85 -0.64 -0.58 -0.49 -0.28 -0.17 2.89 3.03 3.34 3.36 3.57 3.72 3.77 4.15
0.2 of the way from R_2 to Γ: -1.06 -0.89 -0.82 -0.67 -0.63 -0.46 -0.35 -0.01 2.75 3.07 3.32 3.45 3.74 3.80 3.91 4.05
0.4 of the way from R_2 to Γ: -1.05 -0.94 -0.82 -0.67 -0.60 -0.48 -0.36 -0.03 2.90 3.05 3.22 3.46 3.59 3.69 3.96 4.03
0.6 of the way from R_2 to Γ: -1.01 -0.95 -0.84 -0.65 -0.58 -0.50 -0.36 -0.08 2.99 3.09 3.17 3.45 3.52 3.66 3.89 4.01
0.8 of the way from R_2 to Γ: -0.95 -0.87 -0.85 -0.58 -0.56 -0.49 -0.36 -0.19 2.99 3.13 3.18 3.35 3.55 3.79 3.82 3.99
0.2 of the way from Γ to T_2: -0.94 -0.91 -0.81 -0.59 -0.55 -0.51 -0.37 -0.19 3.00 3.15 3.21 3.32 3.56 3.74 3.83 3.97
0.4 of the way from Γ to T_2: -1.04 -0.91 -0.83 -0.66 -0.60 -0.51 -0.38 -0.07 2.99 3.14 3.24 3.35 3.52 3.67 3.77 4.01
0.6 of the way from Γ to T_2: -1.03 -0.94 -0.83 -0.67 -0.63 -0.50 -0.36 -0.01 2.92 3.12 3.27 3.38 3.51 3.71 3.78 4.11
0.8 of the way from Γ to T_2: -1.01 -0.96 -0.84 -0.68 -0.66 -0.48 -0.32 0.01 2.85 3.06 3.30 3.40 3.64 3.80 3.82 4.14
0.2 of the way from U_2 to Γ: -1.07 -0.96 -0.78 -0.64 -0.58 -0.54 -0.30 -0.14 2.96 3.04 3.27 3.37 3.48 3.77 3.84 3.96
0.4 of the way from U_2 to Γ: -1.05 -0.90 -0.79 -0.66 -0.56 -0.52 -0.31 -0.16 2.98 3.10 3.21 3.41 3.44 3.70 3.85 4.00
0.6 of the way from U_2 to Γ: -0.99 -0.86 -0.80 -0.65 -0.56 -0.50 -0.33 -0.19 3.00 3.15 3.17 3.36 3.54 3.66 3.84 4.01
0.8 of the way from U_2 to Γ: -0.95 -0.88 -0.80 -0.58 -0.56 -0.46 -0.35 -0.25 3.00 3.13 3.21 3.32 3.55 3.77 3.82 4.02
0.2 of the way from Γ to V_2: -0.94 -0.91 -0.79 -0.58 -0.53 -0.47 -0.38 -0.26 3.01 3.12 3.21 3.30 3.61 3.70 3.90 4.04
0.4 of the way from Γ to V_2: -0.96 -0.92 -0.79 -0.63 -0.53 -0.50 -0.37 -0.22 3.04 3.09 3.18 3.33 3.53 3.73 3.88 4.06
0.6 of the way from Γ to V_2: -1.02 -0.91 -0.81 -0.68 -0.57 -0.49 -0.34 -0.20 3.03 3.06 3.17 3.37 3.40 3.82 3.88 4.02
0.8 of the way from Γ to V_2: -1.02 -0.89 -0.84 -0.69 -0.61 -0.49 -0.30 -0.20 2.97 3.07 3.16 3.37 3.39 3.85 3.89 4.00
The density of states per eV and atom, smeared by 0.1 eV, against the energy in eV from the valence top. An orbital's share counts only what lies in the atoms' spheres. Energies with no states are left out. Columns: total, O p, S p, Sb s, Sb p.
-8.0: 0.22 0.05 0.00 0.08 0.00
-7.8: 0.22 0.04 0.00 0.08 0.00
-7.6: 0.24 0.05 0.00 0.08 0.00
-7.4: 0.02 0.00 0.00 0.01 0.00
-5.4: 0.19 0.09 0.00 0.00 0.02
-5.2: 0.57 0.26 0.01 0.00 0.06
-5.0: 0.60 0.27 0.01 0.00 0.07
-4.8: 0.65 0.29 0.01 0.01 0.07
-4.6: 0.63 0.28 0.01 0.00 0.06
-4.4: 0.52 0.23 0.01 0.00 0.05
-4.2: 0.66 0.31 0.01 0.01 0.07
-4.0: 0.69 0.33 0.01 0.01 0.07
-3.8: 0.55 0.27 0.01 0.01 0.05
-3.6: 0.68 0.34 0.01 0.01 0.06
-3.4: 0.62 0.31 0.01 0.01 0.05
-3.2: 0.63 0.32 0.01 0.01 0.04
-3.0: 0.65 0.34 0.01 0.01 0.04
-2.8: 0.57 0.32 0.01 0.01 0.03
-2.6: 0.54 0.30 0.01 0.01 0.02
-2.4: 0.75 0.44 0.01 0.01 0.02
-2.2: 0.93 0.57 0.02 0.01 0.02
-2.0: 0.97 0.60 0.02 0.01 0.03
-1.8: 0.98 0.59 0.03 0.01 0.03
-1.6: 0.87 0.51 0.03 0.01 0.03
-1.4: 0.68 0.37 0.03 0.01 0.03
-1.2: 0.51 0.23 0.04 0.01 0.03
-1.0: 0.46 0.16 0.05 0.01 0.03
-0.8: 0.44 0.11 0.07 0.01 0.02
-0.6: 0.46 0.08 0.08 0.02 0.02
-0.4: 0.35 0.07 0.05 0.02 0.03
-0.2: 0.23 0.05 0.03 0.02 0.02
0.0: 0.09 0.02 0.01 0.01 0.01
0.2: 0.01 0.00 0.00 0.00 0.00
2.6: 0.01 0.00 0.00 0.00 0.00
2.8: 0.11 0.01 0.00 0.00 0.03
3.0: 0.29 0.03 0.01 0.01 0.06
3.2: 0.32 0.04 0.01 0.01 0.06
3.4: 0.32 0.04 0.01 0.01 0.07
3.6: 0.27 0.03 0.01 0.01 0.06
3.8: 0.32 0.04 0.01 0.01 0.08
4.0: 0.25 0.03 0.01 0.01 0.06
4.2: 0.27 0.03 0.01 0.01 0.07
4.4: 0.32 0.03 0.01 0.01 0.08
4.6: 0.28 0.03 0.01 0.01 0.07
4.8: 0.33 0.03 0.01 0.01 0.09
5.0: 0.32 0.03 0.01 0.01 0.09
5.2: 0.32 0.03 0.01 0.01 0.09
5.4: 0.34 0.04 0.01 0.01 0.10
5.6: 0.34 0.04 0.01 0.01 0.09
5.8: 0.32 0.04 0.01 0.01 0.08
6.0: 0.17 0.02 0.01 0.00 0.04
6.2: 0.11 0.01 0.00 0.00 0.03
6.4: 0.14 0.02 0.00 0.01 0.03
6.6: 0.15 0.02 0.00 0.01 0.03
6.8: 0.26 0.03 0.00 0.02 0.04
7.0: 0.20 0.02 0.00 0.01 0.03
7.2: 0.16 0.02 0.00 0.01 0.02
7.4: 0.22 0.02 0.00 0.01 0.02
7.6: 0.26 0.02 0.00 0.01 0.02
7.8: 0.31 0.02 0.00 0.01 0.02
8.0: 0.35 0.03 0.00 0.01 0.03
8.2: 0.35 0.03 0.00 0.01 0.02
8.4: 0.35 0.03 0.01 0.01 0.02
8.6: 0.41 0.03 0.01 0.01 0.03
8.8: 0.44 0.04 0.01 0.01 0.03
9.0: 0.47 0.04 0.01 0.01 0.03
9.2: 0.46 0.04 0.01 0.01 0.03
9.4: 0.45 0.04 0.01 0.01 0.03
9.6: 0.39 0.04 0.01 0.01 0.02
9.8: 0.45 0.04 0.01 0.01 0.03
10.0: 0.44 0.04 0.01 0.01 0.02
10.2: 0.47 0.04 0.01 0.01 0.02
10.4: 0.46 0.04 0.01 0.01 0.02
10.6: 0.51 0.05 0.01 0.01 0.03
10.8: 0.48 0.05 0.01 0.01 0.03
11.0: 0.55 0.05 0.01 0.01 0.03
11.2: 0.46 0.04 0.01 0.00 0.03
11.4: 0.52 0.05 0.01 0.01 0.03
11.6: 0.50 0.05 0.01 0.00 0.03
11.8: 0.52 0.05 0.01 0.00 0.03
12.0: 0.59 0.06 0.01 0.00 0.03
12.2: 0.58 0.05 0.01 0.00 0.03
12.4: 0.58 0.06 0.01 0.00 0.03
12.6: 0.55 0.05 0.01 0.00 0.03
12.8: 0.50 0.05 0.01 0.00 0.03
13.0: 0.50 0.04 0.01 0.00 0.03
13.2: 0.49 0.04 0.01 0.00 0.03
13.4: 0.48 0.04 0.01 0.00 0.03
13.6: 0.43 0.03 0.01 0.00 0.02
13.8: 0.42 0.03 0.01 0.00 0.03
14.0: 0.38 0.03 0.00 0.00 0.02

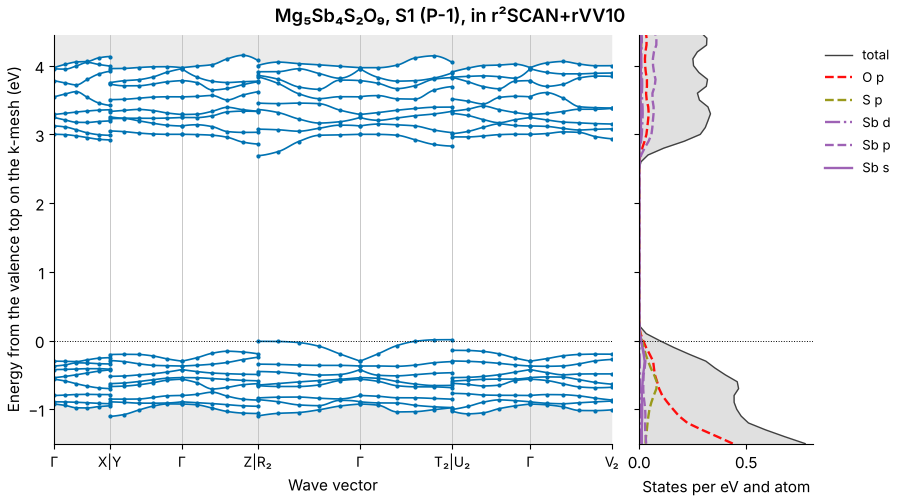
Bands and density of states of S1, in its cell of 40 atoms. The gap is 2.75 eV on the k-mesh, which misses an edge, and 2.68 eV along this path. On the mesh the valence top has most weight on O p, and the conduction bottom on Sb p. Dots are calculated levels and lines join them in order of energy; only 16 bands round the valence top were kept, and any others lie in the grey areas.

S11, an ordered state, has 20 atoms in the cell that was calculated.
Its relaxation, from the learned potential's structure, with the volume in Å³/atom, the pressure in GPa, the largest force in eV/Å and the energy in meV/atom above the last step's:
15.776 +1.11 0.678 +1.74
15.462 +1.99 0.738 +2.33
15.733 +0.12 0.052 +0.05
15.720 +0.02 0.013 0.00
Relaxed:
P1; a 5.362, b 8.029, c 8.172, α 71.7, β 87.7, γ 70.6
Mg 0.208 0.628 0.845
Mg 0.021 0.038 0.750
Mg 0.644 0.734 0.024
Mg 0.874 0.414 0.803
Mg 0.441 0.176 0.835
Sb 0.608 0.901 0.541
Sb 0.442 0.507 0.525
Sb 0.076 0.338 0.204
Sb 0.036 0.935 0.121
S 0.880 0.598 0.322
S 0.517 0.334 0.116
O 0.718 0.284 0.676
O 0.097 0.152 0.942
O 0.936 0.852 0.669
O 0.924 0.531 0.975
O 0.739 0.961 0.971
O 0.369 0.052 0.664
O 0.266 0.791 0.977
O 0.213 0.446 0.716
O 0.544 0.649 0.677
Mg has 4 to 6 S/O at 1.95–2.76 Å; Sb has 3 S/O at 1.94–2.47 Å.
By those neighbours, the Mg polyhedra share corners and edges with one another and form sheets; the Sb polyhedra share corners with one another and form isolated groups. All the bonds between cations and anions together form sheets.

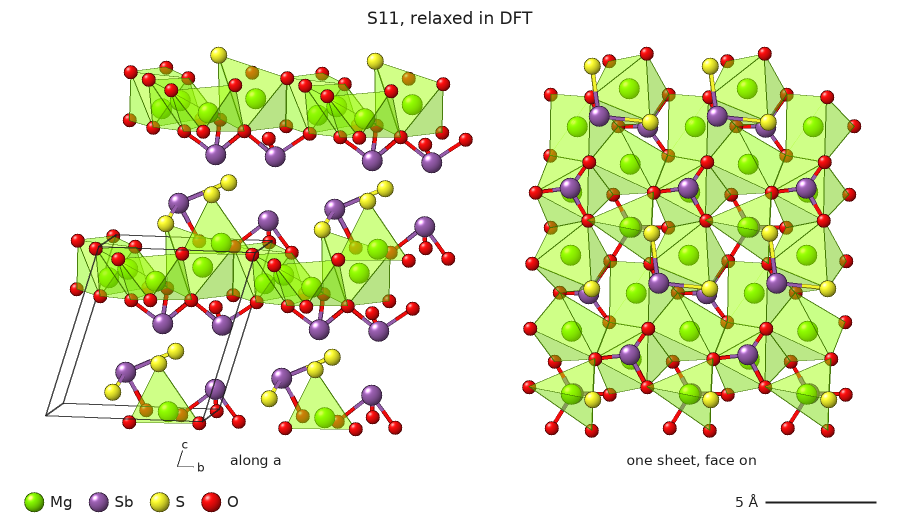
S11, relaxed in DFT, seen along a (left) and as one sheet, face on (right), with its conventional cell outlined. Polyhedra are drawn round Mg.

Volume 15.72 Å³/atom. Energy +8.8 meV/atom above DFT's lowest, where the learned potential had +9.5 above its own lowest of these.
On the final k-mesh, 5×3×3, the largest force is 0.014 eV/Å.
The gap is 2.36 eV, and the smallest direct one 2.49 eV.
The valence top lies at V_2, and is, by the weights at the k-mesh's own edge, 38% S p, 20% O p, 20% Sb s, 16% Sb p and 4% Sb d. Its inverse masses along x, y and z are 0.83, 0.35 and 0.28 per electron mass.
The conduction bottom lies at U_2, and is, by the weights at the k-mesh's own edge, 48% Sb p, 23% O p, 7% Sb d, 7% S p and 4% Sb s. Its inverse masses along x, y and z are 0.99, 0.17 and 0.85 per electron mass.
The relaxation and the bands in r²SCAN+rVV10 took 1420 s on 16 CPU cores (AMD EPYC).
In our DFT code, on that code's own k-mesh, r²SCAN without rVV10 gives a gap of 2.41 eV and the hybrid with 23.8% exact exchange 3.71 eV. That share is 1/ε∞, with ε∞ = 4.20 from r²SCAN's linear response for S1, since this one's own ε∞ wasn't calculated. Adding the shift gives 3.66 eV.
The bands nearest the valence top, in eV from it:
Γ: -2.01 -1.86 -1.73 -1.33 -1.16 -0.91 -0.61 -0.44 2.80 3.20 3.31 4.02 4.24 4.35 4.54 4.93
X: -1.98 -1.86 -1.54 -1.36 -1.24 -0.83 -0.28 -0.05 2.54 3.23 3.40 3.64 4.27 4.50 4.62 4.96
Y: -1.95 -1.89 -1.71 -1.56 -1.17 -0.82 -0.65 -0.46 2.77 3.09 3.42 3.83 4.26 4.36 4.63 5.21
Z: -2.04 -1.87 -1.83 -1.60 -1.38 -1.00 -0.80 -0.41 2.75 2.97 3.81 3.92 4.28 4.43 4.75 5.03
R_2: -2.13 -1.60 -1.47 -1.41 -1.21 -0.78 -0.27 -0.10 2.62 3.10 3.65 3.75 4.00 4.24 4.53 5.20
T_2: -2.05 -1.79 -1.69 -1.59 -1.27 -1.07 -0.69 -0.46 2.83 3.14 3.50 4.00 4.30 4.46 4.88 5.15
U_2: -1.93 -1.65 -1.59 -1.35 -1.34 -0.70 -0.31 -0.10 2.40 3.26 3.43 3.70 3.88 4.30 4.43 5.30
V_2: -1.97 -1.69 -1.53 -1.35 -1.10 -0.81 -0.30 0.03 2.55 2.91 3.26 3.50 4.19 4.38 4.84 5.10
0.5 of the way from Γ to X: -2.03 -1.89 -1.46 -1.31 -1.16 -0.85 -0.62 -0.20 2.58 3.04 3.35 3.69 4.42 4.55 4.76 5.05
0.5 of the way from Y to Γ: -2.05 -1.83 -1.74 -1.44 -1.16 -0.86 -0.62 -0.46 2.79 3.14 3.35 3.94 4.24 4.39 4.54 5.06
0.5 of the way from Γ to Z: -2.04 -1.92 -1.73 -1.41 -1.29 -0.97 -0.69 -0.47 2.75 3.17 3.50 4.03 4.24 4.34 4.59 5.05
0.5 of the way from R_2 to Γ: -2.04 -1.78 -1.58 -1.30 -1.07 -0.91 -0.57 -0.26 2.64 3.17 3.27 3.79 4.15 4.55 4.91 5.07
0.5 of the way from Γ to T_2: -2.02 -1.91 -1.75 -1.47 -1.18 -1.02 -0.62 -0.48 2.79 3.24 3.44 3.97 4.22 4.36 4.76 5.08
0.5 of the way from U_2 to Γ: -2.03 -1.79 -1.50 -1.33 -1.10 -0.85 -0.61 -0.28 2.61 3.03 3.29 3.85 3.99 4.47 4.88 5.16
0.5 of the way from Γ to V_2: -1.99 -1.87 -1.52 -1.43 -1.04 -0.82 -0.68 -0.21 2.57 3.01 3.23 3.70 4.46 4.53 4.76 5.18
The density of states per eV and atom, smeared by 0.1 eV, against the energy in eV from the valence top. An orbital's share counts only what lies in the atoms' spheres. Energies with no states are left out. Columns: total, O p, S p, Sb s, Sb p.
-8.0: 0.15 0.02 0.00 0.05 0.00
-7.8: 0.10 0.02 0.00 0.04 0.00
-7.6: 0.05 0.01 0.00 0.02 0.00
-6.0: 0.01 0.01 0.00 0.00 0.00
-5.8: 0.36 0.17 0.00 0.00 0.04
-5.6: 0.63 0.30 0.01 0.00 0.07
-5.4: 0.59 0.28 0.01 0.01 0.06
-5.2: 0.61 0.29 0.01 0.01 0.06
-5.0: 0.61 0.29 0.01 0.00 0.06
-4.8: 0.45 0.21 0.01 0.00 0.04
-4.6: 0.58 0.27 0.01 0.01 0.05
-4.4: 0.60 0.29 0.01 0.01 0.06
-4.2: 0.58 0.29 0.01 0.01 0.05
-4.0: 0.62 0.32 0.01 0.01 0.04
-3.8: 0.63 0.34 0.01 0.01 0.04
-3.6: 0.59 0.32 0.01 0.01 0.04
-3.4: 0.57 0.31 0.01 0.01 0.03
-3.2: 0.63 0.35 0.01 0.01 0.03
-3.0: 0.75 0.43 0.01 0.01 0.03
-2.8: 0.84 0.50 0.02 0.01 0.03
-2.6: 0.83 0.51 0.02 0.01 0.02
-2.4: 0.93 0.56 0.02 0.01 0.03
-2.2: 0.91 0.56 0.02 0.01 0.02
-2.0: 0.69 0.40 0.02 0.01 0.03
-1.8: 0.50 0.27 0.02 0.01 0.02
-1.6: 0.46 0.18 0.04 0.01 0.03
-1.4: 0.49 0.16 0.05 0.02 0.02
-1.2: 0.42 0.14 0.05 0.02 0.02
-1.0: 0.33 0.08 0.05 0.01 0.02
-0.8: 0.36 0.08 0.06 0.02 0.02
-0.6: 0.24 0.05 0.04 0.01 0.01
-0.4: 0.30 0.04 0.05 0.02 0.02
-0.2: 0.26 0.03 0.05 0.02 0.02
0.0: 0.11 0.01 0.02 0.01 0.01
0.2: 0.01 0.00 0.00 0.00 0.00
2.4: 0.08 0.01 0.00 0.00 0.02
2.6: 0.27 0.04 0.01 0.00 0.06
2.8: 0.17 0.02 0.00 0.00 0.04
3.0: 0.26 0.03 0.01 0.01 0.06
3.2: 0.29 0.04 0.01 0.01 0.07
3.4: 0.28 0.03 0.01 0.01 0.07
3.6: 0.33 0.04 0.01 0.01 0.08
3.8: 0.25 0.03 0.01 0.01 0.06
4.0: 0.22 0.03 0.01 0.01 0.05
4.2: 0.30 0.03 0.01 0.01 0.08
4.4: 0.37 0.04 0.01 0.01 0.11
4.6: 0.30 0.03 0.01 0.01 0.08
4.8: 0.28 0.03 0.01 0.01 0.08
5.0: 0.24 0.03 0.01 0.01 0.07
5.2: 0.23 0.03 0.01 0.01 0.06
5.4: 0.31 0.03 0.01 0.01 0.08
5.6: 0.31 0.03 0.01 0.01 0.08
5.8: 0.21 0.02 0.01 0.01 0.05
6.0: 0.25 0.03 0.01 0.01 0.06
6.2: 0.26 0.03 0.01 0.01 0.05
6.4: 0.28 0.04 0.01 0.01 0.05
6.6: 0.25 0.03 0.01 0.01 0.05
6.8: 0.21 0.03 0.00 0.01 0.04
7.0: 0.17 0.02 0.00 0.01 0.02
7.2: 0.25 0.02 0.01 0.01 0.02
7.4: 0.39 0.04 0.01 0.01 0.03
7.6: 0.30 0.03 0.01 0.01 0.02
7.8: 0.32 0.03 0.01 0.01 0.02
8.0: 0.47 0.04 0.01 0.01 0.04
8.2: 0.35 0.03 0.00 0.01 0.03
8.4: 0.37 0.03 0.01 0.01 0.03
8.6: 0.44 0.04 0.01 0.01 0.03
8.8: 0.41 0.04 0.01 0.01 0.03
9.0: 0.38 0.04 0.01 0.01 0.03
9.2: 0.39 0.04 0.01 0.01 0.03
9.4: 0.41 0.04 0.01 0.01 0.03
9.6: 0.39 0.04 0.01 0.00 0.03
9.8: 0.46 0.04 0.01 0.01 0.03
10.0: 0.40 0.04 0.01 0.00 0.02

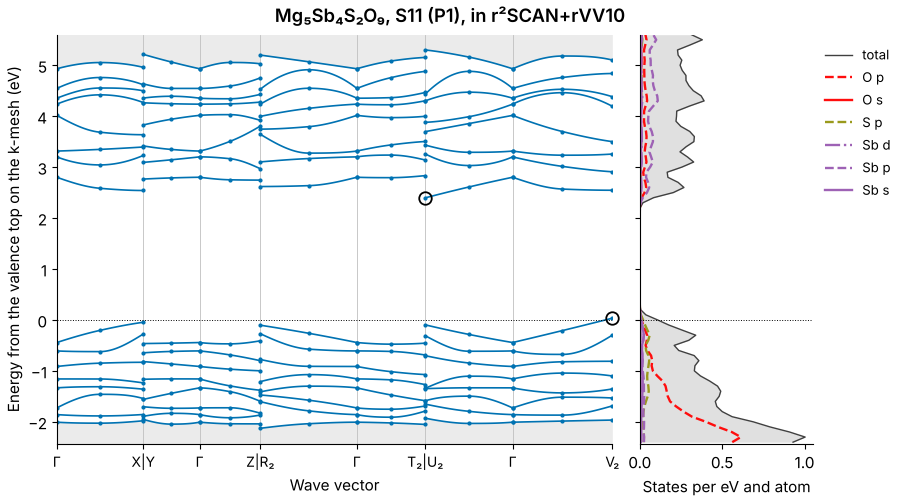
Bands and density of states of S11, in its cell of 20 atoms. The gap is 2.36 eV and indirect. The valence top lies at V₂ with most weight on S p, and the conduction bottom at U₂ with most on Sb p. Dots are calculated levels and lines join them in order of energy; only 16 bands round the valence top were kept, and any others lie in the grey areas. Rings mark the band edges.
